# The defects' optical transitions: Sr2CdSi6Pb3O18, polymorph F1

The nominal charges in Sr2CdSi6Pb3O18 are Sr +2, Cd +2, Si +4, Pb +2 and O -2.

Light moves an electron faster than the atoms can follow. So a defect absorbs at its level's distance from a band plus the energy by which its new charge then relaxes, and emits at that distance less the relaxation of its old one. Each of those relaxation energies needs one charge calculated with the atoms where the other charge had left them.

The supercell of 120 atoms, the settings of VASP's r²SCAN+rVV10, the formation energy and the crystal's chemical potentials are those of the native point defects. There the perfect cell's energy was −1815.5716 eV, and HSE06's band edges gave E_v = 2.305 eV and a gap of 5.03 eV.

In such a cell the atoms screen the old charge q′, and only the electrons screen the new one, q. A unit charge's images cost 0.5213 eV with the electronic permittivity (as DFT gave it for the dielectric response, with principal values of 3.23, 3.32 and 3.45) and 0.1460 eV with the static one, so the relaxed atoms hold a charge p = −q′(1 − 0.1460/0.5213). After Gake, Kumagai, Freysoldt and Oba, the correction is then the old charge's own, less 0.5213(q′ + p)², plus 0.5213(q + p)², less (q + p)C + (q − q′)C′. C is the constant by which the sudden change of potential at the far atoms differs from a point charge's, and C′ is the old charge's such constant, from its table. That point charge is put on the atom with the largest share of the orbital, if that is over a quarter, and otherwise on the defect. A transition's error bar has those two constants' scatter and the two states' change with k. Levels in the gap were taken with common defects first. The list needn't be complete, and some of its defects may be rare.

## The Cd-on-Sr antisite (0/−1)

Among the native defects, the two relaxed states gave these values.

| State | E_defect − E_perfect (eV) | Far atoms' constant (V) | E_corr (eV) | E_f against the pure elements, at E_F = 0 (eV) |
|---|---|---|---|---|
| Cd-on-Sr antisite at 0 | −0.374 | 0.000 | 0.000 | 4.51 |
| Cd-on-Sr antisite at −1 | 6.070 | 0.034 | 0.180 | 8.83 |

At charge 0, with the atoms of charge −1, VASP ended with these iterations and levels, in eV.

```
       N       E                     dE             d eps       ncg     rms          rms(c)
...
DAV:   3    -0.181501975379E+04   -0.11056E-02   -0.11633E+00   952   0.200E+00    0.183E+00
DAV:   4    -0.181498742980E+04    0.32324E-01   -0.26412E-01   984   0.107E+00    0.652E-01
DAV:   5    -0.181498769362E+04   -0.26382E-03   -0.72438E-02  1152   0.489E-01    0.349E-01
DAV:   6    -0.181498677007E+04    0.92355E-03   -0.97912E-03  1008   0.232E-01    0.154E-01
DAV:   7    -0.181498704797E+04   -0.27790E-03   -0.19909E-03   872   0.903E-02    0.932E-02
DAV:   8    -0.181498702863E+04    0.19337E-04   -0.15787E-04   488   0.433E-02
   1 F= -.18149870E+04 E0= -.18149870E+04  d E =-.300731E-31

  free  energy   TOTEN  =     -1814.98702863 eV
  energy  without entropy=    -1814.98702863  energy(sigma->0) =    -1814.98702863

 k-point     1 :       0.2300    0.2700   -0.2080
  band No.  band energies     occupation
    408       2.3041      2.00000
    409       2.3391      2.00000
    410       2.4477      2.00000
    411       2.7496      2.00000
    412       2.8136      2.00000
    413       2.8855      2.00000
    414       5.1802      0.00000
    415       6.8832      0.00000
    416       7.0614      0.00000
    417       7.2153      0.00000
    418       7.2878      0.00000
    419       7.3778      0.00000
```

This single point took 5 min of wall time on 16 CPU cores. Its potentials at the atoms were these, and are compared with those of the old charge's relaxed cell. Its atoms are O 1 to 72, Si 73 to 96, Sr 97 to 103, Cd 104 to 108 and Pb 109 to 120.

```
       1 -75.2086       2 -75.6313       3 -74.4812       4 -74.7999       5 -74.3307
       6 -74.3356       7 -74.0656       8 -74.3405       9 -75.2746      10 -75.6347
      11 -75.4028      12 -74.1874      13 -74.2123      14 -74.6139      15 -73.8565
      16 -74.2453      17 -74.1022      18 -75.6582      19 -75.7153      20 -75.1850
      21 -74.2566      22 -74.0713      23 -74.2176      24 -74.2363      25 -73.9136
      26 -74.2323      27 -75.3108      28 -75.2519      29 -75.2100      30 -73.9360
      31 -73.8113      32 -74.1486      33 -74.1602      34 -74.0097      35 -74.1344
      36 -75.3917      37 -75.1910      38 -75.0874      39 -74.5100      40 -74.1944
      41 -74.8552      42 -74.5271      43 -74.1259      44 -74.1679      45 -75.1428
      46 -75.0739      47 -75.4520      48 -74.3208      49 -74.1220      50 -73.9666
      51 -74.4356      52 -74.2493      53 -74.3145      54 -75.1314      55 -75.2161
      56 -75.1906      57 -74.5163      58 -74.1836      59 -74.3212      60 -74.4108
      61 -74.2104      62 -74.1744      63 -75.4504      64 -75.3883      65 -75.2513
      66 -74.2190      67 -74.3136      68 -73.8980      69 -74.3502      70 -74.4224
      71 -74.0896      72 -75.2859      73 -88.1822      74 -88.3722      75 -87.9799
      76 -88.0086      77 -88.1961      78 -88.1353      79 -88.0388      80 -87.9215
      81 -87.9802      82 -88.2521      83 -87.9085      84 -87.9874      85 -88.0282
      86 -87.9668      87 -88.2372      88 -88.0819      89 -87.8430      90 -87.8398
      91 -87.9597      92 -87.9886      93 -87.9275      94 -87.8383      95 -88.1809
      96 -87.8352      97 -39.5051      98 -39.4678      99 -39.1858     100 -39.4656
     101 -39.8499     102 -39.5596     103 -39.3398     104 -41.4612     105 -41.3702
     106 -41.6117     107 -41.6785     108 -41.4446     109 -98.7858     110 -99.0217
     111-100.3131     112 -98.8243     113 -98.3226     114 -98.2862     115 -98.8263
     116 -98.6946     117 -98.6149     118 -98.7304     119 -98.3002     120 -98.8243
```

Here p = 0.720, and C = 0.014 V with a scatter of 0.018 V, so the correction is 0.180 − 0.5213 × (−0.280)² + 0.5213 × (0.720)² − (0.720)(0.014) − (+1)(0.034) = +0.365 eV. Charge 0 then relaxes by (−1814.9870 + (0.365)) − (−1815.9451 + (0.000)) = 1.32 eV.

At charge −1, with the atoms of charge 0, VASP ended with these iterations and levels, in eV.

```
       N       E                     dE             d eps       ncg     rms          rms(c)
...
DAV:  10    -0.180884552218E+04   -0.10298E+00   -0.23083E+00  1872   0.359E+00    0.247E+00
DAV:  11    -0.180885647915E+04   -0.10957E-01   -0.70540E-01  2472   0.172E+00    0.146E+00
DAV:  12    -0.180887404311E+04   -0.17564E-01   -0.17750E-01  2288   0.961E-01    0.711E-01
DAV:  13    -0.180887529091E+04   -0.12478E-02   -0.39927E-02  2072   0.457E-01    0.323E-01
DAV:  14    -0.180887659567E+04   -0.13048E-02   -0.85015E-03  2512   0.230E-01    0.167E-01
DAV:  15    -0.180887647773E+04    0.11794E-03   -0.12525E-03  1384   0.975E-02
   1 F= -.18088765E+04 E0= -.18088737E+04  d E =-.564059E-02  mag=     1.0000

  free  energy   TOTEN  =     -1808.87647773 eV
  energy  without entropy=    -1808.87083714  energy(sigma->0) =    -1808.87365744

 spin component 1
 k-point     1 :       0.2300    0.2700   -0.2080
  band No.  band energies     occupation
    409       2.3146      1.00000
    410       2.5994      1.00000
    411       2.6580      1.00000
    412       2.7004      1.00000
    413       2.7414      1.00000
    414       7.0651      0.88069
    415       7.0985      0.11916
    416       7.1329      0.00015
    417       7.2105      0.00000
    418       7.3144      0.00000
    419       7.4286      0.00000
    420       7.4840      0.00000
 spin component 2
 k-point     1 :       0.2300    0.2700   -0.2080
  band No.  band energies     occupation
    408       2.2936      1.00000
    409       2.3375      1.00000
    410       2.6068      1.00000
    411       2.6658      1.00000
    412       2.7079      1.00000
    413       2.7489      1.00000
    414       7.1420      0.00000
    415       7.2062      0.00000
    416       7.2309      0.00000
    417       7.2907      0.00000
    418       7.4140      0.00000
    419       7.5271      0.00000
```

This single point took 7 min of wall time on 16 CPU cores. Its potentials at the atoms were these, and are compared with those of the old charge's relaxed cell. Its atoms are O 1 to 72, Si 73 to 96, Sr 97 to 103, Cd 104 to 108 and Pb 109 to 120.

```
       1 -75.3149       2 -75.3456       3 -74.5283       4 -74.3497       5 -74.4361
       6 -74.4354       7 -74.1046       8 -74.3927       9 -75.3093      10 -75.3058
      11 -75.4425      12 -74.3247      13 -74.3320      14 -74.0075      15 -74.0048
      16 -74.4775      17 -74.2456      18 -75.3816      19 -75.2974      20 -75.3499
      21 -74.4083      22 -74.2545      23 -74.3331      24 -74.4684      25 -74.1507
      26 -74.2917      27 -75.3576      28 -75.3730      29 -75.3814      30 -74.2016
      31 -73.9412      32 -74.2047      33 -74.3281      34 -74.2380      35 -74.2100
      36 -75.4399      37 -75.3331      38 -75.2556      39 -74.6479      40 -74.3246
      41 -74.3722      42 -74.4083      43 -74.2789      44 -74.2456      45 -75.3887
      46 -75.2859      47 -75.5113      48 -74.3834      49 -74.2744      50 -74.0812
      51 -74.0190      52 -74.4181      53 -74.3036      54 -75.2930      55 -75.3733
      56 -75.2673      57 -74.4172      58 -74.2802      59 -74.2853      60 -74.4678
      61 -74.1523      62 -74.2699      63 -75.5191      64 -75.4206      65 -75.3822
      66 -74.2075      67 -73.9301      68 -74.1207      69 -74.2892      70 -74.1630
      71 -74.1864      72 -75.4518      73 -88.1080      74 -88.0600      75 -88.0799
      76 -88.1503      77 -88.1251      78 -88.0880      79 -88.0840      80 -88.0793
      81 -88.0937      82 -88.0731      83 -88.0790      84 -88.0113      85 -88.1937
      86 -88.1080      87 -88.1642      88 -88.2262      89 -88.0831      90 -87.9980
      91 -88.1511      92 -88.0539      93 -88.1025      94 -88.0884      95 -88.0741
      96 -87.9887      97 -39.7130      98 -39.6734      99 -39.4173     100 -39.4299
     101 -39.6531     102 -39.6493     103 -39.3849     104 -41.6223     105 -41.4903
     106 -41.4312     107 -41.6773     108 -41.3902     109 -98.8713     110 -98.8382
     111 -98.5531     112 -98.8149     113 -98.4296     114 -98.4433     115 -98.8706
     116 -98.7474     117 -98.5566     118 -98.5263     119 -98.4583     120 -98.5008
```

Here p = 0.000, and C = −0.152 V with a scatter of 0.082 V, so the correction is 0.000 − 0.5213 × (0.000)² + 0.5213 × (−1.000)² − (−1.000)(−0.152) − (−1)(0.000) = +0.369 eV. Charge −1 then relaxes by (−1808.8737 + (0.369)) − (−1809.5015 + (0.180)) = 0.82 eV. At these atoms the electron is spread widely enough to count as a band's, so the defect's own relaxation energy may be larger than this.

The level is the difference of the two formation energies, 8.83 − (4.51) = 4.32 eV above the valence band. At charge −1 the electron is on a host Pb 4.4 Å away. A carrier spread out at the other charge's atoms, so the marked energies may be only bounds, with no band shape.

| The carrier comes from or goes to the | Zero-phonon line (eV) | Absorption (eV) | Emission (eV) | Width at 300 K (eV) |
|---|---|---|---|---|
| conduction band | 5.03 − 4.32 = 0.71 | 0.71 + 1.32 = 2.04 ± 0.07 | 0.71 − 0.82 = −0.10 ± 0.09 or less (so no light) |  |
| valence band | 4.32 | 4.32 + 0.82 = 5.14 ± 0.09 or more | 4.32 − 1.32 = 3.00 ± 0.07 |  |

## The Pb-on-Sr antisite (0/−1)

Among the native defects, the two relaxed states gave these values.

| State | E_defect − E_perfect (eV) | Far atoms' constant (V) | E_corr (eV) | E_f against the pure elements, at E_F = 0 (eV) |
|---|---|---|---|---|
| Pb-on-Sr antisite at 0 | −36.321 | 0.000 | 0.000 | 4.75 |
| Pb-on-Sr antisite at −1 | −29.756 | −0.099 | 0.047 | 9.05 |

At charge 0, with the atoms of charge −1, VASP ended with these iterations and levels, in eV.

```
       N       E                     dE             d eps       ncg     rms          rms(c)
...
DAV:   3    -0.185091808592E+04   -0.69482E-02   -0.13169E+00   976   0.220E+00    0.182E+00
DAV:   4    -0.185087801502E+04    0.40071E-01   -0.30495E-01   960   0.116E+00    0.736E-01
DAV:   5    -0.185087783197E+04    0.18305E-03   -0.10586E-01  1048   0.590E-01    0.380E-01
DAV:   6    -0.185087669849E+04    0.11335E-02   -0.13306E-02  1088   0.285E-01    0.157E-01
DAV:   7    -0.185087698185E+04   -0.28336E-03   -0.25664E-03   824   0.103E-01    0.100E-01
DAV:   8    -0.185087698801E+04   -0.61539E-05   -0.27423E-04   464   0.532E-02
   1 F= -.18508770E+04 E0= -.18508770E+04  d E =-.939416E-24

  free  energy   TOTEN  =     -1850.87698801 eV
  energy  without entropy=    -1850.87698801  energy(sigma->0) =    -1850.87698801

 k-point     1 :       0.2300    0.2700   -0.2080
  band No.  band energies     occupation
    409       2.4554      2.00000
    410       2.5725      2.00000
    411       2.8853      2.00000
    412       2.9430      2.00000
    413       3.0548      2.00000
    414       3.1338      2.00000
    415       5.2467      0.00000
    416       7.0141      0.00000
    417       7.1436      0.00000
    418       7.3223      0.00000
    419       7.4807      0.00000
    420       7.5337      0.00000
```

This single point took 3 min of wall time on 16 CPU cores. Its potentials at the atoms were these, and are compared with those of the old charge's relaxed cell. Its atoms are O 1 to 72, Si 73 to 96, Sr 97 to 103, Cd 104 to 107 and Pb 108 to 120.

```
       1 -75.1052       2 -75.4769       3 -74.3578       4 -74.6894       5 -74.1475
       6 -74.2152       7 -73.9977       8 -74.2235       9 -75.1414      10 -75.4846
      11 -75.3292      12 -73.9813      13 -74.0886      14 -74.4764      15 -73.7632
      16 -74.1576      17 -73.9663      18 -75.5225      19 -75.6181      20 -75.0977
      21 -74.0499      22 -73.9230      23 -74.0535      24 -74.0898      25 -73.8484
      26 -74.1263      27 -75.2423      28 -75.1226      29 -75.0970      30 -73.8311
      31 -73.6567      32 -73.9811      33 -74.0342      34 -73.8728      35 -73.9600
      36 -75.2766      37 -75.0860      38 -75.0358      39 -74.3793      40 -74.0833
      41 -74.7647      42 -74.4072      43 -73.9403      44 -74.1179      45 -75.0579
      46 -75.0320      47 -75.3170      48 -74.1487      49 -74.0187      50 -73.7976
      51 -74.2554      52 -74.1155      53 -74.2697      54 -75.0292      55 -75.0974
      56 -75.0998      57 -74.3027      58 -73.9454      59 -74.2808      60 -74.2919
      61 -74.0083      62 -74.0365      63 -75.3393      64 -75.2806      65 -75.1583
      66 -74.0205      67 -74.2544      68 -73.8766      69 -74.2836      70 -74.2518
      71 -73.9408      72 -75.1904      73 -88.0449      74 -88.2494      75 -87.8867
      76 -87.8546      77 -88.0499      78 -88.0124      79 -87.8994      80 -87.7682
      81 -87.8201      82 -88.0700      83 -87.7790      84 -87.8757      85 -87.9210
      86 -87.8285      87 -88.1435      88 -87.9139      89 -87.7646      90 -87.7500
      91 -87.7939      92 -87.9118      93 -87.8116      94 -87.7270      95 -88.0186
      96 -87.7265      97 -39.2963      98 -39.3685      99 -39.0767     100 -39.3173
     101 -39.7126     102 -39.3606     103 -39.2849     104 -41.2529     105 -41.2300
     106 -41.4493     107 -41.2858     108 -98.6625     109 -98.9179     110-100.2281
     111 -98.6397     112 -98.1448     113 -98.0881     114 -98.2111     115 -98.6941
     116 -98.5926     117 -98.4624     118 -98.7241     119 -98.1778     120 -98.6406
```

Here p = 0.720, and C = 0.014 V with a scatter of 0.019 V, so the correction is 0.047 − 0.5213 × (−0.280)² + 0.5213 × (0.720)² − (0.720)(0.014) − (+1)(−0.099) = +0.365 eV. Charge 0 then relaxes by (−1850.8770 + (0.365)) − (−1851.8921 + (0.000)) = 1.38 eV.

At charge −1, with the atoms of charge 0, VASP ended with these iterations and levels, in eV.

```
       N       E                     dE             d eps       ncg     rms          rms(c)
...
DAV:  10    -0.184462331766E+04   -0.56652E-01   -0.21371E+00  1856   0.328E+00    0.241E+00
DAV:  11    -0.184464659448E+04   -0.23277E-01   -0.83174E-01  2504   0.180E+00    0.139E+00
DAV:  12    -0.184466019061E+04   -0.13596E-01   -0.15732E-01  2232   0.862E-01    0.640E-01
DAV:  13    -0.184466268481E+04   -0.24942E-02   -0.31543E-02  2104   0.362E-01    0.311E-01
DAV:  14    -0.184466351657E+04   -0.83175E-03   -0.83922E-03  2328   0.202E-01    0.115E-01
DAV:  15    -0.184466340258E+04    0.11399E-03   -0.87398E-04  1216   0.733E-02
   1 F= -.18446634E+04 E0= -.18446625E+04  d E =-.189688E-02  mag=     1.0000

  free  energy   TOTEN  =     -1844.66340258 eV
  energy  without entropy=    -1844.66150570  energy(sigma->0) =    -1844.66245414

 spin component 1
 k-point     1 :       0.2300    0.2700   -0.2080
  band No.  band energies     occupation
    410       2.7203      1.00000
    411       2.7899      1.00000
    412       2.8213      1.00000
    413       2.9067      1.00000
    414       3.1986      1.00000
    415       7.2166      0.97052
    416       7.2700      0.02947
    417       7.3043      0.00001
    418       7.3706      0.00000
    419       7.4389      0.00000
    420       7.5619      0.00000
    421       7.5908      0.00000
 spin component 2
 k-point     1 :       0.2300    0.2700   -0.2080
  band No.  band energies     occupation
    409       2.4531      1.00000
    410       2.7280      1.00000
    411       2.7979      1.00000
    412       2.8278      1.00000
    413       2.9155      1.00000
    414       3.2109      1.00000
    415       7.3324      0.00000
    416       7.3723      0.00000
    417       7.4026      0.00000
    418       7.4546      0.00000
    419       7.5405      0.00000
    420       7.6422      0.00000
```

This single point took 4 min of wall time on 16 CPU cores. Its potentials at the atoms were these, and are compared with those of the old charge's relaxed cell. Its atoms are O 1 to 72, Si 73 to 96, Sr 97 to 103, Cd 104 to 107 and Pb 108 to 120.

```
       1 -75.2594       2 -75.2066       3 -74.3954       4 -74.2370       5 -74.2057
       6 -74.4381       7 -74.1056       8 -74.2405       9 -75.2602      10 -75.2059
      11 -75.3225      12 -74.1744      13 -74.2445      14 -73.8885      15 -73.8256
      16 -74.2958      17 -74.1374      18 -75.2340      19 -75.2210      20 -75.2243
      21 -74.2352      22 -74.0482      23 -74.2368      24 -74.3039      25 -73.9652
      26 -74.2109      27 -75.3168      28 -75.3142      29 -75.2792      30 -74.0978
      31 -73.8150      32 -74.0854      33 -74.2514      34 -74.1116      35 -74.0160
      36 -75.3184      37 -75.1780      38 -75.2479      39 -74.4250      40 -74.3263
      41 -74.1956      42 -74.3840      43 -74.0075      44 -74.1968      45 -75.2002
      46 -75.2549      47 -75.4026      48 -74.1615      49 -74.1732      50 -73.9773
      51 -73.8965      52 -74.1996      53 -74.2029      54 -75.2902      55 -75.2668
      56 -75.1710      57 -74.3712      58 -74.1266      59 -74.2498      60 -74.2349
      61 -73.9680      62 -74.1880      63 -75.4022      64 -75.2819      65 -75.2063
      66 -74.0670      67 -73.7855      68 -74.0739      69 -74.2001      70 -74.1037
      71 -74.0800      72 -75.3138      73 -87.9746      74 -87.9160      75 -88.0198
      76 -87.9954      77 -87.9703      78 -87.9560      79 -88.0306      80 -87.9740
      81 -87.9896      82 -87.9513      83 -88.0171      84 -87.8932      85 -88.0350
      86 -87.9371      87 -88.0511      88 -88.0147      89 -88.0026      90 -87.9457
      91 -87.9356      92 -87.9355      93 -87.9275      94 -87.9976      95 -87.9417
      96 -87.8905      97 -39.5105      98 -39.5167      99 -39.2951     100 -39.2453
     101 -39.5234     102 -39.4749     103 -39.2754     104 -41.3966     105 -41.3945
     106 -41.3615     107 -41.3394     108 -98.7362     109 -98.5841     110 -98.3935
     111 -98.6386     112 -98.2252     113 -98.3381     114 -98.1052     115 -98.5824
     116 -98.4303     117 -98.5896     118 -98.7566     119 -98.3420     120 -98.2835
```

Here p = 0.000, and C = −0.151 V with a scatter of 0.058 V, so the correction is 0.000 − 0.5213 × (0.000)² + 0.5213 × (−1.000)² − (−1.000)(−0.151) − (−1)(0.000) = +0.370 eV. Charge −1 then relaxes by (−1844.6625 + (0.370)) − (−1845.3275 + (0.047)) = 0.99 eV. At these atoms the electron is spread widely enough to count as a band's, so the defect's own relaxation energy may be larger than this.

The level is the difference of the two formation energies, 9.05 − (4.75) = 4.31 eV above the valence band. At charge −1 the electron is on a host Pb 4.3 Å away. A carrier spread out at the other charge's atoms, so the marked energies may be only bounds, with no band shape.

| The carrier comes from or goes to the | Zero-phonon line (eV) | Absorption (eV) | Emission (eV) | Width at 300 K (eV) |
|---|---|---|---|---|
| conduction band | 5.03 − 4.31 = 0.73 | 0.73 + 1.38 = 2.11 ± 0.06 | 0.73 − 0.99 = −0.26 ± 0.06 or less (so no light) |  |
| valence band | 4.31 | 4.31 + 0.99 = 5.29 ± 0.06 or more | 4.31 − 1.38 = 2.93 ± 0.06 |  |

## The Pb-on-Sr antisite (−1/−2)

Among the native defects, the two relaxed states gave these values.

| State | E_defect − E_perfect (eV) | Far atoms' constant (V) | E_corr (eV) | E_f against the pure elements, at E_F = 0 (eV) |
|---|---|---|---|---|
| Pb-on-Sr antisite at −1 | −29.756 | −0.099 | 0.047 | 9.05 |
| Pb-on-Sr antisite at −2 | −23.125 | −0.166 | 0.251 | 13.58 |

At charge −1, with the atoms of charge −2, VASP ended with these iterations and levels, in eV.

```
       N       E                     dE             d eps       ncg     rms          rms(c)
...
DAV:  10    -0.184461645703E+04   -0.82993E-01   -0.20367E+00  1840   0.315E+00    0.241E+00
DAV:  11    -0.184463524754E+04   -0.18791E-01   -0.73707E-01  2400   0.176E+00    0.133E+00
DAV:  12    -0.184464564255E+04   -0.10395E-01   -0.13000E-01  2248   0.799E-01    0.619E-01
DAV:  13    -0.184464865972E+04   -0.30172E-02   -0.26931E-02  2008   0.342E-01    0.260E-01
DAV:  14    -0.184464952655E+04   -0.86684E-03   -0.74008E-03  2480   0.203E-01    0.108E-01
DAV:  15    -0.184464950852E+04    0.18033E-04   -0.10061E-03  1376   0.812E-02
   1 F= -.18446495E+04 E0= -.18446495E+04  d E =-.349173E-34  mag=     1.0000

  free  energy   TOTEN  =     -1844.64950852 eV
  energy  without entropy=    -1844.64950852  energy(sigma->0) =    -1844.64950852

 spin component 1
 k-point     1 :       0.2300    0.2700   -0.2080
  band No.  band energies     occupation
    410       2.5017      1.00000
    411       2.7028      1.00000
    412       2.8737      1.00000
    413       2.9256      1.00000
    414       2.9925      1.00000
    415       4.6621      1.00000
    416       6.7450      0.00000
    417       7.1482      0.00000
    418       7.2156      0.00000
    419       7.3197      0.00000
    420       7.4521      0.00000
    421       7.4998      0.00000
 spin component 2
 k-point     1 :       0.2300    0.2700   -0.2080
  band No.  band energies     occupation
    409       2.4093      1.00000
    410       2.5103      1.00000
    411       2.7072      1.00000
    412       2.8781      1.00000
    413       2.9276      1.00000
    414       2.9937      1.00000
    415       5.8037      0.00000
    416       7.0054      0.00000
    417       7.2227      0.00000
    418       7.3167      0.00000
    419       7.4024      0.00000
    420       7.4600      0.00000
```

This single point took 5 min of wall time on 16 CPU cores. Its potentials at the atoms were these, and are compared with those of the old charge's relaxed cell. Its atoms are O 1 to 72, Si 73 to 96, Sr 97 to 103, Cd 104 to 107 and Pb 108 to 120.

```
       1 -75.0562       2 -75.1347       3 -73.9101       4 -74.1885       5 -73.6458
       6 -74.3479       7 -73.9216       8 -74.1634       9 -75.1274      10 -75.1289
      11 -75.2337      12 -74.1545      13 -74.1604      14 -73.9950      15 -73.9276
      16 -74.1915      17 -73.9165      18 -75.2198      19 -75.1388      20 -75.1041
      21 -74.1297      22 -74.5108      23 -74.1068      24 -74.0737      25 -73.9028
      26 -74.4767      27 -75.2986      28 -75.2681      29 -75.1006      30 -73.9861
      31 -74.1105      32 -73.9565      33 -73.9344      34 -74.0429      35 -74.0404
      36 -75.3202      37 -75.4476      38 -75.1459      39 -74.2993      40 -74.0693
      41 -74.2640      42 -74.5349      43 -74.0541      44 -74.1874      45 -75.3960
      46 -75.1534      47 -75.2211      48 -74.0709      49 -74.0670      50 -73.7272
      51 -73.9493      52 -74.6170      53 -74.0336      54 -75.1887      55 -75.0130
      56 -75.6072      57 -74.3173      58 -73.9552      59 -74.3852      60 -74.1610
      61 -74.5811      62 -74.2080      63 -75.2273      64 -75.3193      65 -75.6358
      66 -74.1060      67 -73.7172      68 -73.9391      69 -74.1876      70 -74.0253
      71 -73.8500      72 -75.3251      73 -87.8494      74 -87.8740      75 -87.8558
      76 -88.0570      77 -87.8673      78 -87.8634      79 -87.8691      80 -87.7509
      81 -87.8078      82 -87.9134      83 -87.8683      84 -87.8440      85 -87.8508
      86 -87.6774      87 -87.9097      88 -87.9669      89 -87.8292      90 -87.8656
      91 -88.0070      92 -88.1190      93 -88.1768      94 -87.9024      95 -88.1174
      96 -88.1529      97 -39.3956      98 -39.7205      99 -39.2406     100 -39.1025
     101 -39.3951     102 -39.3307     103 -39.0979     104 -41.1601     105 -41.3679
     106 -41.3488     107 -41.3327     108 -98.7701     109 -98.5645     110 -98.6709
     111 -98.7756     112 -99.0525     113 -98.2313     114 -98.5016     115 -98.7330
     116 -98.9483     117 -98.8358     118 -98.7667     119 -98.1918     120 -98.3539
```

Here p = 1.440, and C = 0.045 V with a scatter of 0.042 V, so the correction is 0.251 − 0.5213 × (−0.560)² + 0.5213 × (0.440)² − (0.440)(0.045) − (+1)(−0.166) = +0.335 eV. Charge −1 then relaxes by (−1844.6495 + (0.335)) − (−1845.3275 + (0.047)) = 0.97 eV.

At charge −2, with the atoms of charge −1, VASP ended with these iterations and levels, in eV.

```
       N       E                     dE             d eps       ncg     rms          rms(c)
...
DAV:   3    -0.183827610642E+04   -0.10541E-01   -0.14848E+00  1040   0.229E+00    0.209E+00
DAV:   4    -0.183823695725E+04    0.39149E-01   -0.50228E-01  1048   0.126E+00    0.871E-01
DAV:   5    -0.183822656330E+04    0.10394E-01   -0.13407E-01  1176   0.762E-01    0.455E-01
DAV:   6    -0.183822627995E+04    0.28335E-03   -0.20204E-02  1040   0.305E-01    0.178E-01
DAV:   7    -0.183822647536E+04   -0.19541E-03   -0.24805E-03   912   0.115E-01    0.120E-01
DAV:   8    -0.183822648585E+04   -0.10497E-04   -0.51009E-04   488   0.647E-02
   1 F= -.18382265E+04 E0= -.18382265E+04  d E =-.902770E-11

  free  energy   TOTEN  =     -1838.22648585 eV
  energy  without entropy=    -1838.22648585  energy(sigma->0) =    -1838.22648585

 k-point     1 :       0.2300    0.2700   -0.2080
  band No.  band energies     occupation
    410       2.7252      2.00000
    411       2.7796      2.00000
    412       2.8242      2.00000
    413       2.9116      2.00000
    414       3.3121      2.00000
    415       6.9763      2.00000
    416       7.1624      0.00000
    417       7.2597      0.00000
    418       7.3473      0.00000
    419       7.3898      0.00000
    420       7.5167      0.00000
    421       7.5882      0.00000
```

This single point took 3 min of wall time on 16 CPU cores. Its potentials at the atoms were these, and are compared with those of the old charge's relaxed cell. Its atoms are O 1 to 72, Si 73 to 96, Sr 97 to 103, Cd 104 to 107 and Pb 108 to 120.

```
       1 -75.3424       2 -75.0919       3 -74.5453       4 -73.7760       5 -74.4636
       6 -74.5521       7 -74.2187       8 -74.1640       9 -75.3217      10 -75.0219
      11 -75.3289      12 -74.2550      13 -74.1459      14 -73.6524      15 -74.0971
      16 -74.0787      17 -74.1709      18 -74.9905      19 -75.2202      20 -75.1046
      21 -74.2884      22 -74.1588      23 -74.3142      24 -74.3942      25 -73.9566
      26 -74.4187      27 -75.4116      28 -75.3856      29 -75.4075      30 -74.1961
      31 -73.8896      32 -74.0279      33 -74.3551      34 -74.1987      35 -74.0504
      36 -75.2796      37 -75.2877      38 -75.3810      39 -74.3928      40 -74.4123
      41 -74.1743      42 -73.6961      43 -74.1014      44 -74.3359      45 -75.3576
      46 -75.4195      47 -75.4077      48 -74.0552      49 -74.2008      50 -74.1037
      51 -73.7765      52 -74.3753      53 -74.2777      54 -75.4137      55 -75.3493
      56 -75.0659      57 -74.3466      58 -74.1404      59 -74.3037      60 -74.2237
      61 -74.0464      62 -73.2570      63 -75.2926      64 -75.1564      65 -75.2964
      66 -73.9170      67 -73.6037      68 -74.0910      69 -74.2641      70 -74.0694
      71 -74.1780      72 -75.3142      73 -88.0828      74 -87.8978      75 -88.1091
      76 -88.0958      77 -87.9019      78 -87.8391      79 -88.0978      80 -88.0837
      81 -88.0786      82 -87.8232      83 -88.0466      84 -87.5000      85 -88.0324
      86 -88.1163      87 -87.8870      88 -87.8899      89 -88.1027      90 -88.0548
      91 -88.0515      92 -88.0213      93 -88.0328      94 -88.1188      95 -87.5762
      96 -87.9227      97 -39.5766      98 -39.6942      99 -39.4538     100 -39.3391
     101 -39.5446     102 -39.4277     103 -39.3963     104 -41.6042     105 -41.4675
     106 -41.4040     107 -41.1168     108 -98.8243     109 -98.5085     110 -97.0072
     111 -98.7444     112 -98.2918     113 -98.4678     114 -97.9094     115 -98.7945
     116 -98.8298     117 -98.8383     118 -98.8345     119 -98.3953     120 -98.2228
```

Here p = 0.720, and C = −0.095 V with a scatter of 0.032 V, so the correction is 0.047 − 0.5213 × (−0.280)² + 0.5213 × (−1.280)² − (−1.280)(−0.095) − (−1)(−0.099) = +0.639 eV. Charge −2 then relaxes by (−1838.2265 + (0.639)) − (−1838.6970 + (0.251)) = 0.86 eV.

The level is the difference of the two formation energies, 13.58 − (9.05) = 4.53 eV above the valence band. Between the two relaxed structures the atoms move by ΔQ = √(Σ m Δr²) = 17.45 amu^½ Å, and the furthest by 0.68 Å. At charge −1 the electron is on a host Pb 4.3 Å away. At charge −2 an electron is on a host Pb 4.0 Å away. ΔQ counts only the supercell's atoms, so the frequency takes the relaxation energies E′ before any correction, 0.678 eV at charge −1 and 0.471 eV at −2. Taking that one coordinate as harmonic, ħω = ħ√(2E′)/ΔQ is then 4.3 and 3.6 meV. The Huang–Rhys factors, the corrected energies over those, are 223.9 and 238.7. An emission band's width is √(8 ln 2) S_g ħω_g √(coth(ħω_e/2kT)/S_e), where g is the state that it ends in and e the one that it starts from.

| The carrier comes from or goes to the | Zero-phonon line (eV) | Absorption (eV) | Emission (eV) | Width at 300 K (eV) |
|---|---|---|---|---|
| conduction band | 5.03 − 4.53 = 0.50 | 0.50 + 0.97 = 1.47 ± 0.17 | 0.50 − 0.86 = −0.36 ± 0.07 (so no light) |  |
| valence band | 4.53 | 4.53 + 0.86 = 5.39 ± 0.07 | 4.53 − 0.97 = 3.56 ± 0.17 | 0.56 |

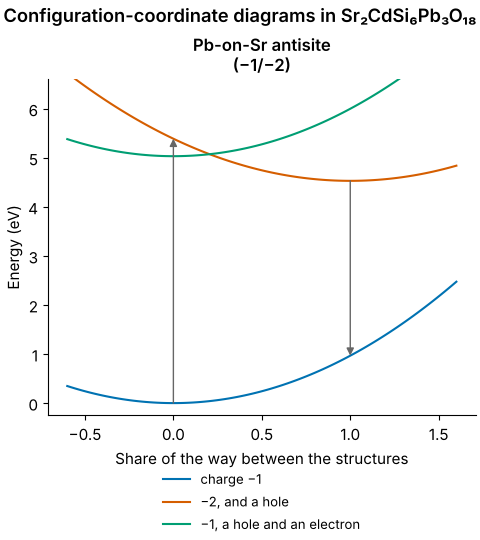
For one transition that has a band shape, each charge state's energy along the straight line between the two relaxed structures, drawn as a parabola through its two calculated points. The arrow up is absorption of an electron from the valence band into the defect, and any arrow down is emission as a hole is caught. The green curve is the blue one raised by the gap.

## Limits

Only two points fix each parabola, so a large change of structure is described roughly. No transition's strength was calculated, nor the rate at which it would pass without light, so these are where bands would lie and not how bright they would be. An absorption above the gap would be hidden by the crystal's own. The error bars leave out the cell's size and the functional. The Cd-on-Sr antisite (−1/−2) and Pb-on-Cd antisite (0/−1) are left out, as the orbital that would be filled or emptied is centred far from the defect.
